# The orderings of YbTi6CoSbAuF36 on framework F1

The nominal charges in YbTi6CoSbAuF36 are Yb +3, Ti +4, Co +3, Sb +3, Au +3 and F -1. This lists ways in which its elements can be arranged on one framework, each relaxed, atoms and cell together. These energies come from a learned interatomic potential, not from DFT, and are for static structures at zero pressure.

Framework F1 was taken from state S1. In its cell of 46 atoms, Co, Sb, Yb and Au share sites, which gives 24 arrangements. With the shared sites taken as alike it has space group P1, and 1 symmetry operations map the cell on itself. Symmetry leaves 24 distinct ones, and all were relaxed. In 2 the atoms left the framework as they relaxed.

The mean cell, in Å and degrees: a 5.302, b 11.238, c 11.896, α 109.8, β 91.0, γ 94.4
Its other atoms, in fractional coordinates:
Ti 0.027 0.504 0.086
Ti 0.548 0.656 0.953
Ti 0.066 0.648 0.594
Ti 0.832 0.831 0.263
Ti 0.957 0.989 0.701
Ti 0.068 0.302 0.468
F 0.052 0.472 0.587
F 0.014 0.687 0.174
F 0.091 0.889 0.368
F 0.974 0.911 0.160
F 0.751 0.542 0.996
F 0.915 0.361 0.371
F 0.742 0.013 0.987
F 0.434 0.327 0.224
F 0.566 0.248 0.989
F 0.917 0.250 0.138
F 0.262 0.087 0.050
F 0.604 0.110 0.222
F 0.679 0.724 0.335
F 0.269 0.031 0.633
F 0.259 0.252 0.582
F 0.513 0.551 0.810
F 0.314 0.529 0.195
F 0.764 0.596 0.494
F 0.677 0.918 0.733
F 0.144 0.156 0.368
F 0.053 0.367 0.982
F 0.843 0.746 0.941
F 0.371 0.681 0.656
F 0.583 0.754 0.126
F 0.933 0.145 0.789
F 0.911 0.685 0.729
F 0.626 0.952 0.334
F 0.035 0.812 0.590
F 0.396 0.385 0.447
F 0.814 0.485 0.202
F 0.777 0.244 0.527
F 0.231 0.598 0.435
F 0.259 0.572 0.995
F 0.135 0.949 0.822
F 0.784 0.014 0.569
F 0.361 0.777 0.938
The shared sites:
1 0.061 0.925 0.984
2 0.590 0.179 0.104
3 0.529 0.511 0.343
4 0.490 0.112 0.533

Each line gives the elements on the shared sites in that order, the space group before relaxing if it isn't P1, the number of arrangements that symmetry makes the same as this one, the relaxed volume in Å³/atom, and the energy in meV per atom above the lowest state of YbTi6CoSbAuF36 that the search found. 

Au Yb Sb Co, ×1, 15.36, +178.7
Sb Co Yb Au, ×1, 13.99, +93.3
Yb Co Sb Au, ×1, 14.67, +111.9
Au Sb Yb Co, ×1, 14.65, +14.1
Sb Yb Co Au, ×1, 13.83, +81.8
Yb Sb Co Au, ×1, 14.53, +13.2
Co Au Yb Sb, ×1, 14.21, +101.1
Co Yb Au Sb, ×1, 14.12, +149.9
Sb Au Co Yb, ×1, 14.92, +83.3
Au Co Yb Sb, ×1, 14.15, +113.3
Au Yb Co Sb, ×1, 15.14, +135.4, left the framework
Sb Co Au Yb, ×1, 13.89, +106.8
Sb Au Yb Co, ×1, 14.66, +95.3
Yb Sb Au Co, ×1, 14.40, +22.2
Co Yb Sb Au, ×1, 14.22, +59.4, left the framework
Sb Yb Au Co, ×1, 15.87, +103.4
Co Sb Yb Au, ×1, 14.68, 0.0
Yb Au Sb Co, ×1, 14.66, +104.7
Co Sb Au Yb, ×1, 14.51, +15.8
Yb Au Co Sb, ×1, 14.00, +106.9
Au Co Sb Yb, ×1, 15.01, +117.7
Au Sb Co Yb, ×1, 14.36, +18.1
Co Au Sb Yb, ×1, 14.83, +102.3
Yb Co Au Sb, ×1, 14.45, +119.1

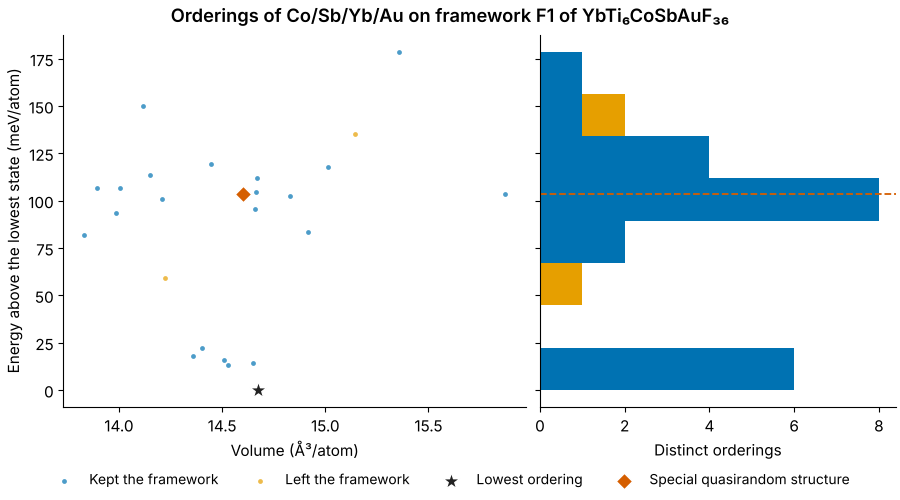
The 24 distinct orderings of Co/Sb/Yb/Au in the 46-atom cell of framework F1 lie from 0.0 to +178.7 meV/atom once relaxed. The special quasirandom structure lies at +103.5. The mean over all arrangements is +85.3. In 2 the atoms left the framework.
